# Photoelasticity: CaTi2V4O15, polymorph S12

The nominal charges in CaTi2V4O15 are Ca +2, Ti +4, V +5 and O -2.

The modes are from r²SCAN+rVV10, and the response to a field from r²SCAN, in our DFT code.

A strain changes the refractive indices. The photoelastic tensor p is the slope of the inverse of ε∞ against the strain.

The relaxed cell was strained in each of the six ways, in both senses, with the atoms held at their fractional places. The stress in GPa, positive in tension, and the forces in eV/Å are from r²SCAN+rVV10 on a mesh of 6×4×4 k-points. ε∞ is from r²SCAN on a mesh of 4×3×3. Shears are engineering strains, and tensors are listed as xx, yy, zz, yz, xz and xy. Our DFT code returned:

```
strain xx +1%
stress 3.1111 0.6629 1.0236 0.0000 -0.3152 0.0000
ε∞ 4.597119 4.695891 3.765361 0.000000 -0.065988 0.000000
O1 0.01497 -0.00600 -0.00963
O2 -0.01934 -0.02707 0.10429
O3 0.01934 -0.02707 -0.10428
O4 0.16486 0.02660 0.13909
O5 -0.01497 -0.00600 0.00963
O6 -0.02595 -0.01082 -0.02314
O7 -0.00001 -0.04463 0.00000
O8 -0.16486 0.02660 -0.13910
O9 0.25604 0.03806 0.14919
O10 -0.25604 0.03806 -0.14919
O11 -0.02767 -0.05156 -0.04438
O12 -0.00553 0.05912 -0.00750
O13 0.02595 -0.01083 0.02314
O14 0.02767 -0.05156 0.04438
O15 0.00552 0.05912 0.00750
Ca1 0.00000 -0.00912 0.00000
Ti1 -0.18115 0.02449 0.10294
Ti2 0.18116 0.02447 -0.10294
V1 0.21980 0.04138 -0.03313
V2 -0.23171 -0.06729 -0.28588
V3 -0.21980 0.04138 0.03313
V4 0.23170 -0.06729 0.28588

strain xx -1%
stress -3.3474 -0.7067 -1.1140 0.0000 0.3539 0.0000
ε∞ 4.524131 4.699156 3.778660 0.000000 -0.071591 0.000000
O1 -0.01411 0.00403 0.01170
O2 0.01900 0.02925 -0.11357
O3 -0.01899 0.02925 0.11357
O4 -0.19300 -0.02835 -0.14557
O5 0.01411 0.00404 -0.01170
O6 0.02569 0.01375 0.02280
O7 -0.00001 0.04953 0.00000
O8 0.19300 -0.02834 0.14557
O9 -0.28245 -0.04302 -0.17032
O10 0.28245 -0.04302 0.17031
O11 0.02898 0.05647 0.04840
O12 0.00588 -0.06198 0.00636
O13 -0.02569 0.01375 -0.02280
O14 -0.02898 0.05647 -0.04840
O15 -0.00588 -0.06198 -0.00635
Ca1 0.00000 0.01092 0.00000
Ti1 0.19004 -0.02736 -0.11168
Ti2 -0.19003 -0.02738 0.11168
V1 -0.25442 -0.04630 0.03449
V2 0.26222 0.07329 0.31043
V3 0.25441 -0.04630 -0.03449
V4 -0.26223 0.07329 -0.31043

strain yy +1%
stress 0.6525 2.9129 1.2773 0.0000 0.3102 0.0000
ε∞ 4.553835 4.735596 3.757781 0.000000 -0.069934 0.000000
O1 0.00741 0.06732 -0.16079
O2 -0.02979 -0.02963 0.09921
O3 0.02979 -0.02962 -0.09921
O4 -0.00732 0.00904 0.00708
O5 -0.00741 0.06732 0.16079
O6 -0.01432 -0.29996 0.06416
O7 0.00000 -0.01308 0.00000
O8 0.00732 0.00905 -0.00709
O9 0.03868 -0.00051 -0.00514
O10 -0.03868 -0.00052 0.00514
O11 -0.10205 -0.07108 -0.11087
O12 0.08487 0.22025 0.00197
O13 0.01432 -0.29997 -0.06416
O14 0.10206 -0.07107 0.11087
O15 -0.08486 0.22025 -0.00197
Ca1 0.00000 -0.03083 0.00000
Ti1 0.02639 0.00453 0.05510
Ti2 -0.02639 0.00452 -0.05510
V1 -0.31297 -0.03913 -0.12340
V2 0.08963 0.16113 0.39102
V3 0.31297 -0.03913 0.12340
V4 -0.08963 0.16113 -0.39102

strain yy -1%
stress -0.7177 -3.0958 -1.3869 0.0000 -0.3375 0.0000
ε∞ 4.565364 4.660159 3.786121 0.000000 -0.067176 0.000000
O1 -0.01005 -0.06388 0.16716
O2 0.03133 0.02990 -0.10749
O3 -0.03133 0.02990 0.10749
O4 0.00845 -0.00958 -0.00856
O5 0.01005 -0.06388 -0.16716
O6 0.01229 0.32989 -0.07642
O7 0.00000 0.01260 0.00000
O8 -0.00845 -0.00957 0.00856
O9 -0.04502 0.00062 0.00444
O10 0.04502 0.00062 -0.00444
O11 0.10840 0.07094 0.11576
O12 -0.09704 -0.24382 -0.00731
O13 -0.01229 0.32989 0.07642
O14 -0.10840 0.07096 -0.11576
O15 0.09705 -0.24382 0.00731
Ca1 0.00000 0.03384 0.00000
Ti1 -0.03240 -0.00531 -0.05857
Ti2 0.03240 -0.00533 0.05857
V1 0.33580 0.05212 0.13211
V2 -0.09576 -0.18410 -0.41674
V3 -0.33580 0.05213 -0.13211
V4 0.09576 -0.18410 0.41673

strain zz +1%
stress 1.0289 1.2877 2.7166 0.0000 -0.0874 0.0000
ε∞ 4.562881 4.703281 3.793556 0.000000 -0.071435 0.000000
O1 -0.01046 0.06891 -0.14918
O2 -0.09095 -0.09055 0.55410
O3 0.09094 -0.09055 -0.55410
O4 -0.06908 0.02209 0.18371
O5 0.01046 0.06891 0.14918
O6 -0.03260 -0.06751 -0.04453
O7 0.00000 -0.02837 0.00000
O8 0.06908 0.02210 -0.18371
O9 0.05785 0.00543 0.08247
O10 -0.05785 0.00542 -0.08247
O11 -0.05170 -0.04830 -0.06943
O12 0.01207 0.02679 -0.10745
O13 0.03260 -0.06752 0.04453
O14 0.05170 -0.04830 0.06943
O15 -0.01206 0.02679 0.10745
Ca1 0.00000 0.02129 0.00000
Ti1 -0.00470 -0.00075 -0.01036
Ti2 0.00470 -0.00076 0.01036
V1 -0.15110 0.15519 0.35825
V2 0.10119 -0.06774 0.06972
V3 0.15110 0.15519 -0.35825
V4 -0.10118 -0.06774 -0.06972

strain zz -1%
stress -1.1081 -1.3760 -2.8882 0.0000 0.1019 0.0000
ε∞ 4.556139 4.691603 3.750401 0.000000 -0.065816 0.000000
O1 0.01196 -0.07980 0.15974
O2 0.10401 0.10384 -0.60176
O3 -0.10401 0.10385 0.60175
O4 0.07852 -0.02394 -0.19457
O5 -0.01196 -0.07980 -0.15974
O6 0.03658 0.06711 0.05059
O7 0.00000 0.02767 0.00000
O8 -0.07852 -0.02393 0.19457
O9 -0.05980 -0.00438 -0.08138
O10 0.05980 -0.00438 0.08138
O11 0.05421 0.05300 0.07446
O12 -0.01093 -0.02323 0.11792
O13 -0.03658 0.06711 -0.05060
O14 -0.05421 0.05300 -0.07445
O15 0.01093 -0.02323 -0.11792
Ca1 0.00000 -0.02462 0.00000
Ti1 0.00047 0.00158 0.01742
Ti2 -0.00047 0.00158 -0.01742
V1 0.16632 -0.17352 -0.40027
V2 -0.11149 0.07783 -0.07043
V3 -0.16632 -0.17352 0.40028
V4 0.11150 0.07783 0.07044

strain yz +2%
stress -0.0329 -0.0882 -0.0676 2.4456 -0.0185 0.6683
ε∞ 4.560170 4.699389 3.772862 0.028389 -0.068352 -0.000982
O1 0.01131 -0.19600 0.29037
O2 0.06213 0.14619 -0.25840
O3 0.05961 -0.14449 -0.24160
O4 -0.02746 0.02086 0.03741
O5 0.00983 0.18000 0.26281
O6 0.05803 0.19107 -0.02004
O7 -0.02873 0.00124 0.00789
O8 -0.03029 -0.02137 0.04045
O9 0.02708 0.00809 0.01405
O10 0.03233 -0.00855 0.01397
O11 -0.11450 -0.14270 -0.15015
O12 0.04307 0.06342 -0.03139
O13 0.05091 -0.17326 -0.02560
O14 -0.12479 0.14704 -0.15449
O15 0.04179 -0.06265 -0.03754
Ca1 0.03523 0.00028 0.12821
Ti1 -0.00509 0.19402 -0.12398
Ti2 0.00760 -0.18831 -0.12167
V1 -0.00439 -0.29568 0.45947
V2 -0.04425 0.78483 -0.29567
V3 -0.02729 0.27718 0.45881
V4 -0.03212 -0.78118 -0.25292

strain yz -2%
stress -0.0329 -0.0882 -0.0676 -2.4456 -0.0185 -0.6683
ε∞ 4.560252 4.699507 3.772877 -0.026701 -0.068299 0.003720
O1 -0.00982 0.17999 -0.26281
O2 -0.05961 -0.14449 0.24159
O3 -0.06213 0.14619 0.25840
O4 0.03029 -0.02138 -0.04045
O5 -0.01131 -0.19600 -0.29038
O6 -0.05091 -0.17325 0.02560
O7 0.02873 0.00124 -0.00789
O8 0.02746 0.02087 -0.03741
O9 -0.03233 -0.00854 -0.01397
O10 -0.02708 0.00808 -0.01405
O11 0.12479 0.14704 0.15450
O12 -0.04179 -0.06265 0.03754
O13 -0.05803 0.19107 0.02004
O14 0.11450 -0.14269 0.15015
O15 -0.04307 0.06342 0.03139
Ca1 -0.03523 0.00028 -0.12821
Ti1 -0.00760 -0.18830 0.12168
Ti2 0.00510 0.19402 0.12398
V1 0.02729 0.27718 -0.45881
V2 0.03213 -0.78118 0.25292
V3 0.00439 -0.29568 -0.45947
V4 0.04425 0.78483 0.29568

strain xz +2%
stress -0.7354 0.6190 -0.2431 0.0000 1.8136 0.0000
ε∞ 4.589846 4.690306 3.762408 0.000000 -0.051100 0.000000
O1 0.01634 0.02001 -0.08165
O2 0.11389 0.04977 -0.19394
O3 -0.11389 0.04978 0.19394
O4 0.12880 -0.04563 -0.23903
O5 -0.01634 0.02002 0.08165
O6 -0.08198 -0.02333 -0.01208
O7 0.00000 0.06115 0.00000
O8 -0.12881 -0.04561 0.23903
O9 0.21670 0.01302 0.00772
O10 -0.21670 0.01301 -0.00772
O11 -0.10428 -0.10186 -0.11449
O12 0.01069 0.07464 -0.00234
O13 0.08197 -0.02334 0.01208
O14 0.10429 -0.10186 0.11450
O15 -0.01068 0.07463 0.00233
Ca1 0.00000 0.05181 0.00000
Ti1 0.43143 -0.04160 -0.11690
Ti2 -0.43143 -0.04161 0.11690
V1 -0.22771 -0.03222 -0.36816
V2 -0.44815 0.03073 0.37241
V3 0.22771 -0.03221 0.36816
V4 0.44816 0.03073 -0.37241

strain xz -2%
stress 0.6027 -0.6751 0.1351 0.0000 -1.7818 0.0000
ε∞ 4.530886 4.705081 3.781833 0.000000 -0.086562 0.000000
O1 -0.01470 -0.02023 0.08282
O2 -0.11164 -0.04549 0.17978
O3 0.11164 -0.04548 -0.17978
O4 -0.10887 0.03993 0.20950
O5 0.01470 -0.02023 -0.08282
O6 0.08467 0.02159 0.01929
O7 0.00000 -0.05450 0.00000
O8 0.10887 0.03993 -0.20950
O9 -0.22896 -0.01336 -0.01608
O10 0.22896 -0.01336 0.01608
O11 0.10678 0.10796 0.11832
O12 -0.00960 -0.07324 0.00590
O13 -0.08467 0.02159 -0.01929
O14 -0.10678 0.10797 -0.11832
O15 0.00961 -0.07325 -0.00590
Ca1 0.00000 -0.05523 0.00000
Ti1 -0.41385 0.04162 0.10986
Ti2 0.41386 0.04161 -0.10986
V1 0.22840 0.02066 0.35933
V2 0.44105 -0.02456 -0.34218
V3 -0.22840 0.02066 -0.35933
V4 -0.44105 -0.02457 0.34218

strain xy +2%
stress -0.0131 -0.0389 -0.0319 0.6678 -0.0034 1.4132
ε∞ 4.560710 4.698356 3.772471 0.002048 -0.068516 0.042951
O1 -0.03477 0.00018 0.07146
O2 -0.02155 -0.04070 0.06237
O3 -0.02080 0.03783 0.07097
O4 0.00403 -0.01864 -0.02425
O5 -0.02977 0.00436 0.07188
O6 0.01116 0.03689 0.01242
O7 -0.05350 -0.00099 0.01842
O8 0.00343 0.01832 -0.02220
O9 0.08571 0.01508 0.01752
O10 0.08538 -0.01538 0.02107
O11 -0.07449 -0.09903 -0.08133
O12 0.05983 0.15184 -0.01587
O13 0.00848 -0.03513 0.01230
O14 -0.08141 0.10834 -0.08833
O15 0.06425 -0.16932 -0.01181
Ca1 -0.05446 0.00592 0.02919
Ti1 0.03171 -0.03412 0.00966
Ti2 0.03987 0.03320 0.01038
V1 0.13291 -0.58882 -0.02198
V2 -0.13540 0.23410 -0.05980
V3 0.11420 0.59001 -0.02652
V4 -0.13480 -0.23393 -0.05556

strain xy -2%
stress -0.0132 -0.0389 -0.0319 -0.6678 -0.0034 -1.4132
ε∞ 4.560747 4.698386 3.772509 -0.000354 -0.068484 -0.040204
O1 0.02977 0.00436 -0.07188
O2 0.02080 0.03783 -0.07097
O3 0.02155 -0.04070 -0.06237
O4 -0.00343 0.01832 0.02220
O5 0.03477 0.00019 -0.07146
O6 -0.00848 -0.03513 -0.01230
O7 0.05350 -0.00099 -0.01842
O8 -0.00402 -0.01863 0.02425
O9 -0.08538 -0.01538 -0.02107
O10 -0.08570 0.01507 -0.01751
O11 0.08141 0.10834 0.08833
O12 -0.06426 -0.16932 0.01181
O13 -0.01116 0.03689 -0.01241
O14 0.07450 -0.09903 0.08133
O15 -0.05983 0.15184 0.01587
Ca1 0.05446 0.00592 -0.02919
Ti1 -0.03985 0.03321 -0.01039
Ti2 -0.03171 -0.03413 -0.00967
V1 -0.11421 0.59002 0.02652
V2 0.13479 -0.23393 0.05556
V3 -0.13291 -0.58883 0.02198
V4 0.13540 0.23410 0.05979
```

For the strain xx, ε∞ xx has the slope (4.597119 − 4.524131)/0.02 = 3.6494. The slope of the inverse is −ε∞⁻¹ (slope) ε∞⁻¹. Here and for the indices, ε∞ is the unstrained one of the permittivity's run, from a mesh of 4×3×3, whose xx, yy, zz, yz, xz and xy are 4.5659, 4.7060, 3.7723, 0.0000, -0.0684, 0.0000. With the light's pairs xx, yy, zz, yz, xz and xy as rows and the strains as columns, and averaged over the symmetry, p with the atoms held is:

```
-0.176   0.028  -0.016   0.000  -0.072   0.000
 0.007  -0.170  -0.026   0.000   0.017   0.000
 0.046   0.100  -0.151   0.000   0.032   0.000
 0.000   0.000   0.000  -0.078   0.000  -0.005
-0.019   0.010   0.014   0.000  -0.052   0.000
 0.000   0.000   0.000   0.004   0.000  -0.097
```

The strain's forces shift the atoms by the inverse of the force constants times those forces, and the Raman tensors turn the shifts into a further change of ε∞, 4π/V times their product. That adds:

```
 0.238   0.150   0.197   0.000   0.025   0.000
 0.040   0.145   0.158   0.000   0.007   0.000
 0.193   0.138   0.340   0.000   0.014   0.000
 0.000   0.000   0.000   0.082   0.000   0.025
-0.088   0.039   0.002   0.000   0.035   0.000
 0.000   0.000   0.000   0.013   0.000   0.014
```

So the whole tensor is:

```
 0.063   0.177   0.182   0.000  -0.047   0.000
 0.047  -0.025   0.131   0.000   0.024   0.000
 0.239   0.238   0.189   0.000   0.047   0.000
 0.000   0.000   0.000   0.005   0.000   0.020
-0.106   0.049   0.015   0.000  -0.018   0.000
 0.000   0.000   0.000   0.018   0.000  -0.083
```

The strain yy was repeated from a mesh of 6×4×4, which returned these values of ε∞ for its two senses:

```
4.559906 4.743870 3.758971 0.000000 -0.069793 0.000000
4.571350 4.668912 3.787362 0.000000 -0.066952 0.000000
```

Its largest entry is p₃₁ = 0.239. The entries with the atoms held miss the crystal's symmetry by up to 0.0001, the tests of the frequencies move the ions' part by up to 0.0008, and the Raman tensors' error by up to 0.0061. That repeat moves its column by up to 0.0011. In quadrature, and rounded up, that is ±0.007. The cutoff and the size of the strains weren't tested.

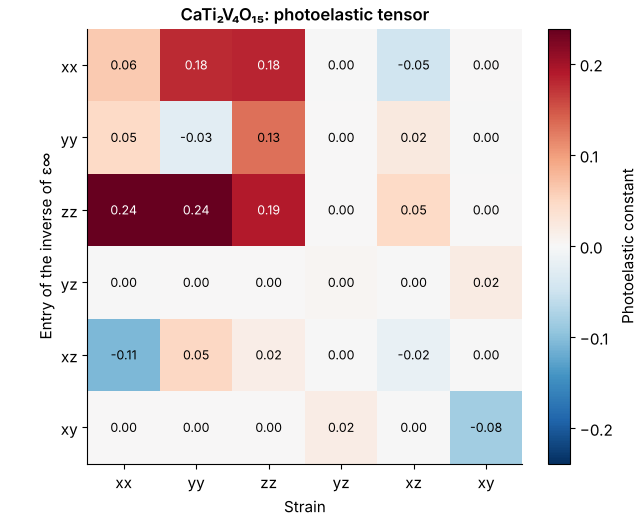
The photoelastic constants of polymorph S12 of CaTi2V4O15, with the atoms free: the change of each entry of the inverse of ε∞ for each strain.

The same stresses and forces give the elastic constants in GPa, with the atoms free:

```
177.4   45.2   35.5    0.0  -17.5    0.0
 45.2  107.5   22.8    0.0  -10.3    0.0
 35.5   22.8   64.2    0.0   -9.9    0.0
  0.0    0.0    0.0   30.5    0.0   -7.0
-17.5  -10.3   -9.9    0.0   25.9    0.0
  0.0    0.0    0.0   -7.0    0.0   29.8
```

Their inverse gives the strains for a pressure of 1 GPa as -0.2218, -0.6387, -1.3489, 0.0000, -0.9168, 0.0000%. Through p, ε∞ then changes by 0.06856, 0.04281 and 0.07155 along x, y and z, and over 2n that is 0.01604, 0.00987 and 0.01842 in the index for each GPa.

Sound bends light in proportion to n⁶p²/ρv³. The density ρ is 3080 kg/m³, and the speed v of a compression along each axis, taken as √(C/ρ) with that axis's own constant, is 7588, 5908 and 4567 m/s. With the light's polarisation as rows and the sound's direction as columns, the figures in 10⁻¹⁵ s³/kg are:

```
 0.28   4.72  10.71
 0.17   0.11   6.14
 2.27   4.79   6.55
```

That leaves out the coupling to shear waves along an axis of low symmetry.

The error bars are numerical, and rounded up. They leave out the functional's own error, which is usually the larger, and all effects of temperature.

These are this log's own runs. The modes and the unstrained crystal's tensors are from those of the earlier logs, whose wall times name their builds.

```
Our DFT code, r²SCAN+rVV10, the stress and forces of a strained cell: 22 atoms (C2 at rest), 6×4×4 k-points, 500 eV, 11 s (median of 12 runs) on one NVIDIA H100 GPU
Our DFT code, r²SCAN, ε∞ of a strained cell: 22 atoms (C2 at rest), 4×3×3 k-points, 500 eV, 34 s (median of 12 runs) on one NVIDIA H100 GPU
Our DFT code, r²SCAN, ε∞ of a strained cell, from a finer mesh: 22 atoms (C2 at rest), 6×4×4 k-points, 500 eV, 80 s (median of 2 runs) on one NVIDIA H100 GPU
```
